# Raman spectra of a single crystal: Sc2SnI8, polymorph F1

The nominal charges in Sc2SnI8 are Sc +3, Sn +2 and I -1.

The state of this polymorph that was run is F1-1.

The modes are from r²SCAN+rVV10, and the response to a field from r²SCAN, in our DFT code.

A single crystal shows a mode's Raman tensor entry by entry. With the laser polarised along i and the analyser along j, a line's area goes as the square of the entry ij, summed over a degenerate mode's partners, times (ν₀ − ν)⁴ (n + 1)/ν, as in a powder. The tensors are those calculated for the Raman spectrum, in the Cartesian axes of the relaxed cell, and are printed in its log.

The largest area is that of the mode at 121 cm⁻¹ (Ag) in the geometry yy, where the squared entry is 20.4697 Å⁴/amu. With that as 100, at 532 nm and 300 K, the areas are:

| cm⁻¹ | Symmetry | xx | yy | zz | yz | xz | xy |
| --- | --- | --- | --- | --- | --- | --- | --- |
| 21.7 | Ag | 4.0 | 8.3 | 0.4 | 3.8 | 24.9 | 12.3 |
| 27.4 | Ag | 0.0 | 2.7 | 0.3 | 0.2 | 0.0 | 1.8 |
| 33.6 | Ag | 0.4 | 0.7 | 2.0 | 0.7 | 2.8 | 0.0 |
| 40.5 | Ag | 12.2 | 13.0 | 26.7 | 3.3 | 0.1 | 1.7 |
| 44.2 | Ag | 0.5 | 0.3 | 3.0 | 0.2 | 0.0 | 0.0 |
| 46.0 | Ag | 0.2 | 0.1 | 0.0 | 0.6 | 0.5 | 0.0 |
| 49.8 | Ag | 0.5 | 0.2 | 8.1 | 0.3 | 0.0 | 0.1 |
| 51.4 | Ag | 0.0 | 3.6 | 5.3 | 0.4 | 0.0 | 1.7 |
| 57.0 | Ag | 0.2 | 0.3 | 0.8 | 0.4 | 7.0 | 1.5 |
| 57.6 | Ag | 15.9 | 5.0 | 22.1 | 7.5 | 0.0 | 0.0 |
| 64.3 | Ag | 0.2 | 1.7 | 2.0 | 2.9 | 14.9 | 1.1 |
| 67.8 | Ag | 15.9 | 30.7 | 42.6 | 23.6 | 0.4 | 0.1 |
| 69.1 | Ag | 1.0 | 2.5 | 19.6 | 0.4 | 0.0 | 0.3 |
| 74.8 | Ag | 13.4 | 0.6 | 79.0 | 9.8 | 3.2 | 0.6 |
| 81.3 | Ag | 0.6 | 0.1 | 1.0 | 0.8 | 35.9 | 1.0 |
| 83.9 | Ag | 7.5 | 1.0 | 12.6 | 1.3 | 4.0 | 4.0 |
| 85.2 | Ag | 0.3 | 0.0 | 2.6 | 0.0 | 19.7 | 1.3 |
| 88.3 | Ag | 18.3 | 0.0 | 0.0 | 1.1 | 0.0 | 0.9 |
| 88.9 | Ag | 26.5 | 7.5 | 3.2 | 0.0 | 0.6 | 1.4 |
| 90.8 | Ag | 0.4 | 0.1 | 0.3 | 0.2 | 0.2 | 0.5 |
| 97.7 | Ag | 2.4 | 12.4 | 0.9 | 3.2 | 1.4 | 0.0 |
| 99.4 | Ag | 3.7 | 23.8 | 3.6 | 6.8 | 0.3 | 0.2 |
| 106.2 | Ag | 0.0 | 6.3 | 2.7 | 0.2 | 1.3 | 0.0 |
| 115.5 | Ag | 0.0 | 0.0 | 0.8 | 1.8 | 3.2 | 1.1 |
| 118.5 | Ag | 1.6 | 87.6 | 12.3 | 1.8 | 0.1 | 0.1 |
| 120.7 | Ag | 14.1 | 100.0 | 30.1 | 5.4 | 0.1 | 0.1 |
| 126.7 | Ag | 3.1 | 9.5 | 43.7 | 1.7 | 0.1 | 1.2 |
| 166.8 | Ag | 0.0 | 0.2 | 0.0 | 0.1 | 0.5 | 0.0 |
| 201.6 | Ag | 0.0 | 2.2 | 6.3 | 4.0 | 3.1 | 0.6 |
| 205.2 | Ag | 1.3 | 0.5 | 0.1 | 1.1 | 0.5 | 0.7 |
| 213.2 | Ag | 3.1 | 0.1 | 0.1 | 0.2 | 0.1 | 2.3 |
| 230.2 | Ag | 2.5 | 0.7 | 31.1 | 2.1 | 0.2 | 2.3 |
| 237.1 | Ag | 0.1 | 0.3 | 0.1 | 1.1 | 0.3 | 0.2 |

The Raman tensors are static ones, which hold for a laser well below the crystal's electronic transitions. On its k-mesh, r²SCAN+rVV10 gives a gap of 1.90 eV and a smallest direct gap of 1.92 eV. The r²SCAN run for the field gives a gap of 1.90 eV on its own mesh. The laser's 2.33 eV is above every gap calculated here, so the crystal is likely to absorb the light and scatter it resonantly.

These gaps are only a guide to where absorption starts, since semilocal functionals tend to make gaps too small, a k-mesh can miss the band edges, and excitons are left out. The modes' frequencies and symmetries don't depend on the laser, but the strengths are those of scattering far from resonance, and a spectrum measured with this laser may have different ones.

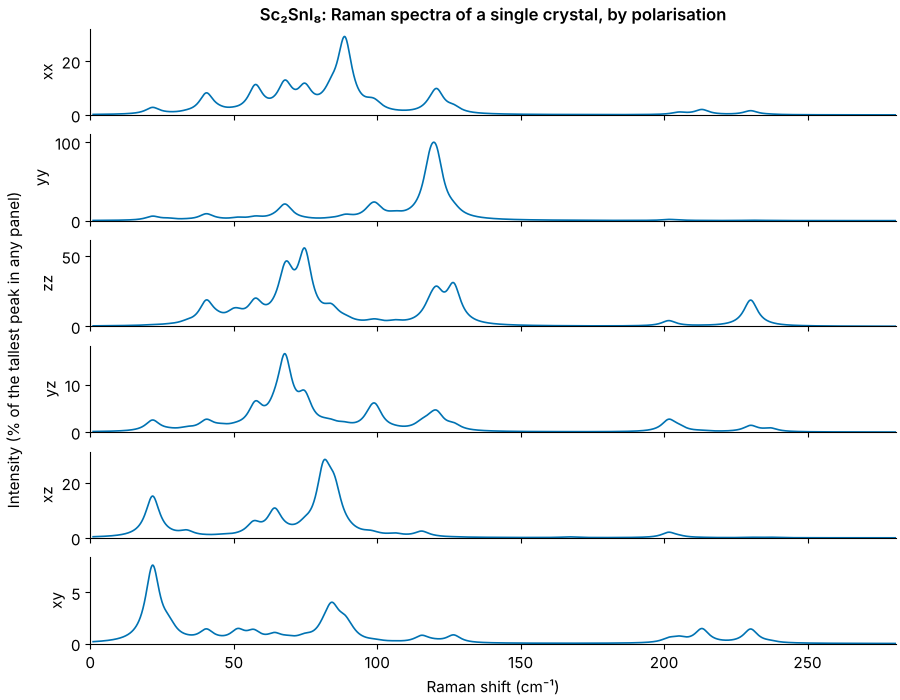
The Raman spectra of a single crystal of polymorph F1 of Sc2SnI8 at 532 nm and 300 K, with resonance left out. Each panel's two letters are the Cartesian axes along which the incoming and the scattered light are polarised, and each has its own scale. Lines are drawn 6 cm⁻¹ wide.
